# Absorption with the atoms in motion: AlAsXeO5, polymorph S16

The nominal charges in AlAsXeO5 are Al +3, As +5, Xe +2 and O -2.

## Absorption with the atoms in motion, of AlAsXeO5 in polymorph S16

Structure: S16 (P1), 64 atoms
Spins: parallel (O↑, O↑, O↑, O↑, O↑, O↑, O↑, O↑), held fully ordered at every temperature; U − J: none

Displacing a supercell's atoms lets light drive transitions that the static crystal forbids, by momentum or by symmetry, and it shifts and smears the allowed ones. So the independent-particle spectrum of the main supercell of 64 atoms, from the calculation of the gap against temperature, is compared at rest and as displaced for 300 K. Each is VASP's, in r²SCAN+rVV10 at the held density, on a 5×3×2 mesh of 15 distinct wave vectors, with Gaussians of 0.1 eV. It is used up to 6.06 eV, within which the empty bands cover every transition. The density comes from one wave vector and the mesh need not have the crystal's symmetry, so directions that should be alike can differ a little.

### At rest

The least gap on the mesh is 2.0616 eV. VASP printed these diagonal components:

```
  frequency dependent IMAGINARY DIELECTRIC FUNCTION (independent particle, no local field effects) density-density
     E(ev)      X         Y         Z
    1.000000    0.000000    0.000000    0.000000
    1.100000    0.000000    0.000000    0.000000
    1.200000    0.000000    0.000000    0.000000
    1.300000    0.000000    0.000000    0.000000
    1.400000    0.000000    0.000000    0.000000
    1.500000    0.000000    0.000000    0.000000
    1.600000    0.000000    0.000000    0.000000
    1.700000    0.000000    0.000000    0.000000
    1.800000    0.000002    0.000002    0.000002
    1.900000    0.000274    0.000252    0.000356
    2.000000    0.005636    0.005293    0.008594
    2.100000    0.019347    0.018477    0.036908
    2.200000    0.017285    0.016785    0.036141
    2.300000    0.007665    0.008451    0.013800
    2.400000    0.010206    0.010741    0.015112
    2.500000    0.046424    0.046858    0.071732
    2.600000    0.076684    0.077046    0.137667
    2.700000    0.045621    0.045992    0.098889
    2.800000    0.023140    0.024288    0.022021
    2.900000    0.034954    0.041577    0.012873
    3.000000    0.064054    0.070207    0.024662
    3.100000    0.104069    0.100230    0.046020
    3.200000    0.150033    0.144194    0.099603
    3.300000    0.170339    0.183267    0.179358
    3.400000    0.121709    0.142434    0.147743
    3.500000    0.078331    0.062631    0.144176
    3.600000    0.049867    0.031175    0.118568
    3.700000    0.069783    0.029267    0.048444
    3.800000    0.109664    0.047237    0.032074
    3.900000    0.061029    0.033108    0.025446
    4.000000    0.046748    0.044386    0.145382
    4.100000    0.100033    0.106358    0.411119
    4.200000    0.187853    0.221476    0.406532
    4.300000    0.153342    0.203918    0.276954
    4.400000    0.047958    0.063783    0.151285
    4.500000    0.042287    0.041798    0.105491
    4.600000    0.095076    0.096056    0.085692
    4.700000    0.173200    0.174214    0.059231
    4.800000    0.221246    0.218526    0.074533
    4.900000    0.126374    0.126644    0.096345
    5.000000    0.044054    0.042330    0.079452
    5.100000    0.070678    0.068408    0.157202
    5.200000    0.105523    0.123945    0.468747
    5.300000    0.088273    0.096038    0.501555
    5.400000    0.107132    0.106255    0.462478
    5.500000    0.148056    0.130394    0.533100
    5.600000    0.130004    0.116639    0.335454
    5.700000    0.080490    0.078565    0.126435
    5.800000    0.093405    0.114238    0.123963
    5.900000    0.132268    0.196890    0.204756
    6.000000    0.178687    0.214130    0.298642
```

### At 300 K, snapshot 2

The least gap on the mesh is 1.8745 eV. VASP printed these diagonal components:

```
  frequency dependent IMAGINARY DIELECTRIC FUNCTION (independent particle, no local field effects) density-density
     E(ev)      X         Y         Z
    1.000000    0.000000    0.000000    0.000000
    1.100000    0.000000    0.000000    0.000000
    1.200000    0.000000    0.000000    0.000000
    1.300000    0.000000    0.000000    0.000000
    1.400000    0.000000    0.000000    0.000000
    1.500000    0.000000    0.000000    0.000000
    1.600000    0.000000    0.000000    0.000000
    1.700000    0.000002    0.000001    0.000009
    1.800000    0.000064    0.000024    0.000258
    1.900000    0.000614    0.000218    0.002179
    2.000000    0.002240    0.000810    0.007386
    2.100000    0.003600    0.001318    0.012846
    2.200000    0.004249    0.001580    0.014774
    2.300000    0.004289    0.002084    0.011803
    2.400000    0.004211    0.002640    0.010736
    2.500000    0.004316    0.002581    0.011069
    2.600000    0.007248    0.004549    0.014671
    2.700000    0.017086    0.016377    0.033313
    2.800000    0.024827    0.030809    0.058637
    2.900000    0.028093    0.032531    0.064514
    3.000000    0.041077    0.040987    0.066340
    3.100000    0.056161    0.066074    0.060690
    3.200000    0.068045    0.094993    0.066511
    3.300000    0.102920    0.100971    0.098108
    3.400000    0.157369    0.133540    0.118584
    3.500000    0.147482    0.158522    0.115235
    3.600000    0.116964    0.130658    0.101271
    3.700000    0.101399    0.111191    0.092052
    3.800000    0.085816    0.110513    0.097178
    3.900000    0.092410    0.110177    0.098297
    4.000000    0.114750    0.120018    0.100674
    4.100000    0.150873    0.144229    0.131872
    4.200000    0.136068    0.139292    0.213338
    4.300000    0.101473    0.125951    0.282862
    4.400000    0.097312    0.127569    0.250993
    4.500000    0.096216    0.116322    0.191729
    4.600000    0.111302    0.107931    0.184678
    4.700000    0.127476    0.107893    0.195148
    4.800000    0.127971    0.125693    0.217556
    4.900000    0.143212    0.144000    0.239004
    5.000000    0.121129    0.131844    0.220056
    5.100000    0.110255    0.120631    0.224117
    5.200000    0.149380    0.138568    0.269432
    5.300000    0.148218    0.141803    0.300294
    5.400000    0.137213    0.129385    0.344415
    5.500000    0.156636    0.129975    0.440277
    5.600000    0.173187    0.158439    0.416050
    5.700000    0.187123    0.193902    0.411794
    5.800000    0.210493    0.207246    0.443190
    5.900000    0.251764    0.245422    0.490308
    6.000000    0.333508    0.331798    0.470474
```

### At 300 K, snapshot 4

The least gap on the mesh is 1.3336 eV. VASP printed these diagonal components:

```
  frequency dependent IMAGINARY DIELECTRIC FUNCTION (independent particle, no local field effects) density-density
     E(ev)      X         Y         Z
    1.000000    0.000000    0.000000    0.000000
    1.100000    0.000001    0.000000    0.000002
    1.200000    0.000124    0.000018    0.000171
    1.300000    0.002536    0.000478    0.003623
    1.400000    0.011712    0.003446    0.019114
    1.500000    0.019484    0.009285    0.038833
    1.600000    0.015135    0.010730    0.035773
    1.700000    0.010861    0.007470    0.029056
    1.800000    0.009928    0.008099    0.025441
    1.900000    0.016098    0.013766    0.039472
    2.000000    0.019210    0.018456    0.054524
    2.100000    0.020429    0.023708    0.055529
    2.200000    0.029537    0.024380    0.049952
    2.300000    0.039918    0.025931    0.052403
    2.400000    0.054119    0.040530    0.051061
    2.500000    0.060650    0.070277    0.055577
    2.600000    0.062525    0.080569    0.047589
    2.700000    0.071549    0.088758    0.044387
    2.800000    0.075426    0.127236    0.072222
    2.900000    0.084439    0.135605    0.089849
    3.000000    0.101974    0.151254    0.102590
    3.100000    0.127885    0.185509    0.136629
    3.200000    0.120529    0.159487    0.168648
    3.300000    0.097645    0.140080    0.170586
    3.400000    0.078554    0.110090    0.128980
    3.500000    0.091814    0.112421    0.101365
    3.600000    0.136074    0.150342    0.128859
    3.700000    0.140518    0.183295    0.186035
    3.800000    0.127770    0.167967    0.194471
    3.900000    0.117159    0.147610    0.196390
    4.000000    0.111792    0.112641    0.192274
    4.100000    0.122355    0.095867    0.241064
    4.200000    0.137901    0.120559    0.297675
    4.300000    0.156519    0.126379    0.252079
    4.400000    0.197794    0.115792    0.179380
    4.500000    0.198048    0.116683    0.163630
    4.600000    0.109257    0.076892    0.146720
    4.700000    0.072960    0.073544    0.135308
    4.800000    0.094564    0.110663    0.227478
    4.900000    0.116702    0.112063    0.290207
    5.000000    0.099939    0.104792    0.260882
    5.100000    0.107133    0.129231    0.367433
    5.200000    0.111002    0.146022    0.365096
    5.300000    0.109084    0.134293    0.313757
    5.400000    0.131712    0.124984    0.421158
    5.500000    0.154663    0.122130    0.514104
    5.600000    0.159692    0.146025    0.432273
    5.700000    0.193260    0.158314    0.308206
    5.800000    0.239846    0.176168    0.270523
    5.900000    0.267286    0.253897    0.289124
    6.000000    0.333695    0.337078    0.313658
```

### At 300 K, snapshot 6

The least gap on the mesh is 1.7024 eV. VASP printed these diagonal components:

```
  frequency dependent IMAGINARY DIELECTRIC FUNCTION (independent particle, no local field effects) density-density
     E(ev)      X         Y         Z
    1.000000    0.000000    0.000000    0.000000
    1.100000    0.000000    0.000000    0.000000
    1.200000    0.000000    0.000000    0.000000
    1.300000    0.000000    0.000000    0.000000
    1.400000    0.000000    0.000000    0.000000
    1.500000    0.000002    0.000002    0.000005
    1.600000    0.000082    0.000079    0.000214
    1.700000    0.001022    0.000555    0.001904
    1.800000    0.003173    0.001204    0.005453
    1.900000    0.003448    0.003370    0.008705
    2.000000    0.005887    0.005308    0.016517
    2.100000    0.011799    0.003658    0.028903
    2.200000    0.011820    0.007030    0.027769
    2.300000    0.013636    0.015962    0.032582
    2.400000    0.016125    0.018754    0.037168
    2.500000    0.021232    0.027864    0.045627
    2.600000    0.026706    0.028085    0.042990
    2.700000    0.039633    0.038136    0.042984
    2.800000    0.057556    0.049090    0.053193
    2.900000    0.092909    0.060597    0.060637
    3.000000    0.133128    0.081320    0.059857
    3.100000    0.156208    0.107956    0.065580
    3.200000    0.159623    0.118931    0.092082
    3.300000    0.145787    0.111845    0.117279
    3.400000    0.126146    0.117338    0.124540
    3.500000    0.111276    0.098995    0.120252
    3.600000    0.138164    0.083927    0.106708
    3.700000    0.161362    0.101513    0.097244
    3.800000    0.114118    0.105210    0.084582
    3.900000    0.114542    0.089912    0.117603
    4.000000    0.148952    0.121054    0.192872
    4.100000    0.154098    0.146320    0.238467
    4.200000    0.132365    0.132728    0.244075
    4.300000    0.162532    0.160016    0.274799
    4.400000    0.140825    0.163679    0.260224
    4.500000    0.088877    0.124520    0.224864
    4.600000    0.096276    0.126888    0.222508
    4.700000    0.113435    0.137516    0.192195
    4.800000    0.101204    0.121896    0.170161
    4.900000    0.097373    0.099272    0.173900
    5.000000    0.105084    0.110205    0.196135
    5.100000    0.122586    0.125378    0.270989
    5.200000    0.143742    0.128116    0.413454
    5.300000    0.131602    0.116259    0.452013
    5.400000    0.138483    0.123654    0.403984
    5.500000    0.177915    0.140375    0.409412
    5.600000    0.199447    0.164066    0.412090
    5.700000    0.174075    0.188027    0.353890
    5.800000    0.175059    0.185945    0.312933
    5.900000    0.209858    0.178058    0.326612
    6.000000    0.238031    0.221194    0.358309
```

### At 300 K, snapshot 8

The least gap on the mesh is 1.6847 eV. VASP printed these diagonal components:

```
  frequency dependent IMAGINARY DIELECTRIC FUNCTION (independent particle, no local field effects) density-density
     E(ev)      X         Y         Z
    1.000000    0.000000    0.000000    0.000000
    1.100000    0.000000    0.000000    0.000000
    1.200000    0.000000    0.000000    0.000000
    1.300000    0.000000    0.000000    0.000000
    1.400000    0.000000    0.000000    0.000000
    1.500000    0.000001    0.000002    0.000002
    1.600000    0.000027    0.000037    0.000061
    1.700000    0.000184    0.000225    0.000756
    1.800000    0.000945    0.000739    0.003949
    1.900000    0.002490    0.001499    0.006490
    2.000000    0.003700    0.003283    0.007670
    2.100000    0.004154    0.005074    0.012664
    2.200000    0.008470    0.007076    0.029888
    2.300000    0.015203    0.011796    0.051186
    2.400000    0.025077    0.022952    0.068621
    2.500000    0.039348    0.036158    0.073374
    2.600000    0.044942    0.043017    0.059145
    2.700000    0.044743    0.044262    0.048682
    2.800000    0.047862    0.051526    0.052718
    2.900000    0.065887    0.052338    0.063159
    3.000000    0.092589    0.079473    0.069266
    3.100000    0.136867    0.134253    0.091123
    3.200000    0.171593    0.162226    0.127012
    3.300000    0.175812    0.172791    0.135945
    3.400000    0.145171    0.145624    0.122886
    3.500000    0.109566    0.131780    0.115132
    3.600000    0.097891    0.138051    0.099656
    3.700000    0.102462    0.149736    0.103874
    3.800000    0.094646    0.117111    0.144317
    3.900000    0.111391    0.096007    0.223815
    4.000000    0.143431    0.105931    0.291315
    4.100000    0.173643    0.135796    0.313139
    4.200000    0.153650    0.124202    0.243493
    4.300000    0.125906    0.101331    0.223123
    4.400000    0.113849    0.087822    0.208186
    4.500000    0.123145    0.097950    0.176628
    4.600000    0.131561    0.145154    0.171456
    4.700000    0.135627    0.160520    0.178738
    4.800000    0.141159    0.167041    0.180540
    4.900000    0.128690    0.132599    0.184271
    5.000000    0.088833    0.078863    0.220629
    5.100000    0.095000    0.089258    0.322899
    5.200000    0.121142    0.133936    0.409348
    5.300000    0.125755    0.126604    0.378025
    5.400000    0.132636    0.125303    0.369723
    5.500000    0.133582    0.143977    0.390046
    5.600000    0.124651    0.148323    0.381281
    5.700000    0.127379    0.161283    0.318097
    5.800000    0.150953    0.173227    0.258279
    5.900000    0.172509    0.177160    0.271403
    6.000000    0.223178    0.273114    0.279375
```

### The onset and the weight

VASP's data file has the same curves more finely. Averaged over the three directions, over steps of 0.02 eV, and over each pair of arrangements, they are:

```
E (eV), at rest, snapshots 2 and 4, snapshots 6 and 8
1.20 0.0000 0.0001 0.0000
1.22 0.0000 0.0001 0.0000
1.24 0.0000 0.0002 0.0000
1.26 0.0000 0.0004 0.0000
1.28 0.0000 0.0007 0.0000
1.30 0.0000 0.0011 0.0000
1.32 0.0000 0.0017 0.0000
1.34 0.0000 0.0025 0.0000
1.36 0.0000 0.0034 0.0000
1.38 0.0000 0.0045 0.0000
1.40 0.0000 0.0057 0.0000
1.42 0.0000 0.0070 0.0000
1.44 0.0000 0.0083 0.0000
1.46 0.0000 0.0095 0.0000
1.48 0.0000 0.0105 0.0000
1.50 0.0000 0.0112 0.0000
1.52 0.0000 0.0116 0.0000
1.54 0.0000 0.0117 0.0000
1.56 0.0000 0.0114 0.0000
1.58 0.0000 0.0109 0.0000
1.60 0.0000 0.0103 0.0001
1.62 0.0000 0.0097 0.0001
1.64 0.0000 0.0091 0.0002
1.66 0.0000 0.0087 0.0004
1.68 0.0000 0.0082 0.0006
1.70 0.0000 0.0079 0.0008
1.72 0.0000 0.0076 0.0011
1.74 0.0000 0.0073 0.0014
1.76 0.0000 0.0071 0.0018
1.78 0.0000 0.0071 0.0022
1.80 0.0000 0.0073 0.0026
1.82 0.0000 0.0078 0.0030
1.84 0.0000 0.0086 0.0033
1.86 0.0000 0.0097 0.0037
1.88 0.0001 0.0108 0.0040
1.90 0.0003 0.0121 0.0043
1.92 0.0006 0.0132 0.0047
1.94 0.0013 0.0144 0.0052
1.96 0.0024 0.0154 0.0057
1.98 0.0041 0.0163 0.0063
2.00 0.0066 0.0171 0.0071
2.02 0.0098 0.0178 0.0079
2.04 0.0136 0.0185 0.0087
2.06 0.0177 0.0190 0.0096
2.08 0.0216 0.0193 0.0103
2.10 0.0248 0.0196 0.0110
2.12 0.0269 0.0197 0.0117
2.14 0.0277 0.0199 0.0124
2.16 0.0272 0.0201 0.0132
2.18 0.0256 0.0204 0.0141
2.20 0.0234 0.0208 0.0154
2.22 0.0207 0.0211 0.0168
2.24 0.0178 0.0216 0.0184
2.26 0.0150 0.0220 0.0201
2.28 0.0123 0.0223 0.0218
2.30 0.0100 0.0227 0.0234
2.32 0.0082 0.0232 0.0249
2.34 0.0073 0.0239 0.0264
2.36 0.0074 0.0248 0.0279
2.38 0.0089 0.0259 0.0296
2.40 0.0121 0.0272 0.0315
2.42 0.0172 0.0287 0.0335
2.44 0.0242 0.0302 0.0355
2.46 0.0331 0.0316 0.0375
2.48 0.0435 0.0330 0.0393
2.50 0.0550 0.0341 0.0406
2.52 0.0667 0.0349 0.0414
2.54 0.0778 0.0355 0.0416
2.56 0.0870 0.0358 0.0415
2.58 0.0936 0.0360 0.0412
2.60 0.0969 0.0362 0.0408
2.62 0.0964 0.0367 0.0407
2.64 0.0922 0.0377 0.0408
2.66 0.0847 0.0394 0.0412
2.68 0.0748 0.0419 0.0420
2.70 0.0635 0.0453 0.0431
2.72 0.0521 0.0492 0.0445
2.74 0.0416 0.0535 0.0460
2.76 0.0331 0.0577 0.0478
2.78 0.0270 0.0615 0.0498
2.80 0.0233 0.0648 0.0520
2.82 0.0218 0.0674 0.0544
2.84 0.0221 0.0693 0.0571
2.86 0.0238 0.0706 0.0599
2.88 0.0264 0.0716 0.0628
2.90 0.0298 0.0725 0.0659
2.92 0.0337 0.0736 0.0692
2.94 0.0379 0.0752 0.0728
2.96 0.0425 0.0774 0.0768
2.98 0.0475 0.0804 0.0812
3.00 0.0530 0.0841 0.0860
3.02 0.0589 0.0883 0.0912
3.04 0.0649 0.0928 0.0968
3.06 0.0710 0.0974 0.1028
3.08 0.0772 0.1017 0.1090
3.10 0.0835 0.1054 0.1153
3.12 0.0903 0.1085 0.1214
3.14 0.0982 0.1106 0.1270
3.16 0.1076 0.1119 0.1318
3.18 0.1188 0.1126 0.1356
3.20 0.1313 0.1130 0.1385
3.22 0.1445 0.1135 0.1407
3.24 0.1570 0.1143 0.1422
3.26 0.1674 0.1154 0.1432
3.28 0.1745 0.1169 0.1436
3.30 0.1774 0.1184 0.1432
3.32 0.1757 0.1197 0.1420
3.34 0.1699 0.1206 0.1400
3.36 0.1607 0.1212 0.1372
3.38 0.1495 0.1213 0.1339
3.40 0.1373 0.1212 0.1303
3.42 0.1256 0.1210 0.1267
3.44 0.1152 0.1208 0.1232
3.46 0.1068 0.1208 0.1200
3.48 0.1002 0.1209 0.1171
3.50 0.0951 0.1211 0.1145
3.52 0.0905 0.1216 0.1124
3.54 0.0856 0.1224 0.1107
3.56 0.0800 0.1235 0.1099
3.58 0.0734 0.1252 0.1099
3.60 0.0666 0.1274 0.1108
3.62 0.0600 0.1298 0.1125
3.64 0.0544 0.1323 0.1148
3.66 0.0506 0.1342 0.1170
3.68 0.0489 0.1354 0.1186
3.70 0.0493 0.1357 0.1193
3.72 0.0516 0.1352 0.1187
3.74 0.0552 0.1340 0.1169
3.76 0.0590 0.1328 0.1144
3.78 0.0618 0.1316 0.1119
3.80 0.0628 0.1306 0.1101
3.82 0.0613 0.1300 0.1097
3.84 0.0573 0.1294 0.1112
3.86 0.0515 0.1288 0.1144
3.88 0.0452 0.1280 0.1194
3.90 0.0400 0.1270 0.1256
3.92 0.0376 0.1259 0.1328
3.94 0.0395 0.1249 0.1408
3.96 0.0468 0.1242 0.1493
3.98 0.0601 0.1243 0.1582
4.00 0.0791 0.1254 0.1672
4.02 0.1029 0.1278 0.1759
4.04 0.1296 0.1313 0.1835
4.06 0.1569 0.1361 0.1894
4.08 0.1827 0.1417 0.1928
4.10 0.2056 0.1477 0.1934
4.12 0.2250 0.1539 0.1913
4.14 0.2412 0.1599 0.1871
4.16 0.2545 0.1654 0.1817
4.18 0.2649 0.1702 0.1763
4.20 0.2716 0.1741 0.1719
4.22 0.2732 0.1767 0.1693
4.24 0.2682 0.1780 0.1687
4.26 0.2557 0.1779 0.1699
4.28 0.2362 0.1765 0.1722
4.30 0.2112 0.1742 0.1745
4.32 0.1830 0.1714 0.1759
4.34 0.1545 0.1685 0.1755
4.36 0.1282 0.1658 0.1729
4.38 0.1057 0.1635 0.1684
4.40 0.0880 0.1615 0.1624
4.42 0.0752 0.1595 0.1559
4.44 0.0670 0.1572 0.1497
4.46 0.0627 0.1544 0.1446
4.48 0.0617 0.1511 0.1411
4.50 0.0633 0.1471 0.1394
4.52 0.0671 0.1425 0.1396
4.54 0.0724 0.1375 0.1411
4.56 0.0786 0.1323 0.1436
4.58 0.0854 0.1273 0.1464
4.60 0.0923 0.1228 0.1490
4.62 0.0995 0.1192 0.1509
4.64 0.1073 0.1168 0.1522
4.66 0.1158 0.1158 0.1528
4.68 0.1253 0.1165 0.1530
4.70 0.1356 0.1188 0.1530
4.72 0.1461 0.1228 0.1527
4.74 0.1561 0.1283 0.1520
4.76 0.1644 0.1351 0.1508
4.78 0.1697 0.1427 0.1491
4.80 0.1711 0.1507 0.1470
4.82 0.1680 0.1584 0.1446
4.84 0.1601 0.1652 0.1422
4.86 0.1481 0.1704 0.1400
4.88 0.1330 0.1734 0.1379
4.90 0.1164 0.1740 0.1360
4.92 0.0998 0.1723 0.1343
4.94 0.0843 0.1686 0.1329
4.96 0.0712 0.1640 0.1319
4.98 0.0614 0.1596 0.1320
5.00 0.0556 0.1566 0.1334
5.02 0.0542 0.1558 0.1367
5.04 0.0577 0.1578 0.1422
5.06 0.0662 0.1624 0.1500
5.08 0.0800 0.1690 0.1597
5.10 0.0991 0.1765 0.1711
5.12 0.1229 0.1837 0.1833
5.14 0.1505 0.1898 0.1958
5.16 0.1799 0.1941 0.2074
5.18 0.2083 0.1962 0.2173
5.20 0.2322 0.1965 0.2248
5.22 0.2486 0.1954 0.2293
5.24 0.2553 0.1937 0.2306
5.26 0.2525 0.1921 0.2293
5.28 0.2423 0.1912 0.2260
5.30 0.2287 0.1913 0.2217
5.32 0.2161 0.1929 0.2176
5.34 0.2083 0.1961 0.2146
5.36 0.2075 0.2009 0.2132
5.38 0.2138 0.2072 0.2137
5.40 0.2255 0.2149 0.2157
5.42 0.2397 0.2234 0.2188
5.44 0.2535 0.2323 0.2225
5.46 0.2643 0.2407 0.2262
5.48 0.2701 0.2477 0.2295
5.50 0.2702 0.2528 0.2325
5.52 0.2642 0.2555 0.2350
5.54 0.2528 0.2558 0.2370
5.56 0.2365 0.2542 0.2384
5.58 0.2165 0.2511 0.2389
5.60 0.1940 0.2476 0.2382
5.62 0.1702 0.2444 0.2364
5.64 0.1469 0.2421 0.2334
5.66 0.1257 0.2409 0.2295
5.68 0.1082 0.2410 0.2250
5.70 0.0955 0.2421 0.2205
5.72 0.0884 0.2441 0.2163
5.74 0.0870 0.2467 0.2130
5.76 0.0909 0.2497 0.2107
5.78 0.0991 0.2534 0.2095
5.80 0.1107 0.2580 0.2095
5.82 0.1241 0.2637 0.2103
5.84 0.1384 0.2708 0.2119
5.86 0.1525 0.2793 0.2145
5.88 0.1657 0.2890 0.2180
5.90 0.1779 0.2997 0.2227
5.92 0.1892 0.3108 0.2288
5.94 0.1999 0.3221 0.2363
5.96 0.2104 0.3331 0.2451
5.98 0.2206 0.3435 0.2550
6.00 0.2304 0.3533 0.2655
6.02 0.2391 0.3626 0.2762
6.04 0.2458 0.3715 0.2866
```

Each is summed from zero, a row standing for 0.01 eV on either side, and the table gives the photon energy by which the area reaches each value. Areas are used since the mesh leaves spikes in the curve itself.

| Area under ε₂ from zero (eV) | Reached at rest by (eV) | At 300 K, snapshots 2 and 4 (eV) | At 300 K, snapshots 6 and 8 (eV) | Shift (meV) |
| --- | --- | --- | --- | --- |
| 0.01 | 2.500 | 2.188 | 2.459 | −176 ± 135 |
| 0.03 | 2.780 | 2.785 | 2.893 | +59 ± 54 |
| 0.1 | 3.525 | 3.485 | 3.491 | −37 ± 3 |
| 0.3 | 5.226 | 4.895 | 4.857 | −350 ± 19 |

The area in each window, in eV, shows how the motion changes the absorption there.

| Window (eV) | At rest | At 300 K |
| --- | --- | --- |
| 1.0 to 1.5 | 0.0000 | 0.0006 ± 0.0006 |
| 1.5 to 2.0 | 0.0002 | 0.0031 ± 0.0020 |
| 2.0 to 2.5 | 0.0097 | 0.0110 ± 0.0005 |
| 2.5 to 3.0 | 0.0270 | 0.0270 ± 0.0007 |
| 3.0 to 3.5 | 0.0607 | 0.0596 ± 0.0034 |
| 3.5 to 4.0 | 0.0295 | 0.0623 ± 0.0021 |
| 4.0 to 4.5 | 0.0855 | 0.0828 ± 0.0032 |
| 4.5 to 5.0 | 0.0578 | 0.0719 ± 0.0001 |
| 5.0 to 5.5 | 0.0948 | 0.0999 ± 0.0017 |
| 5.5 to 6.0 | 0.0823 | 0.1242 ± 0.0106 |

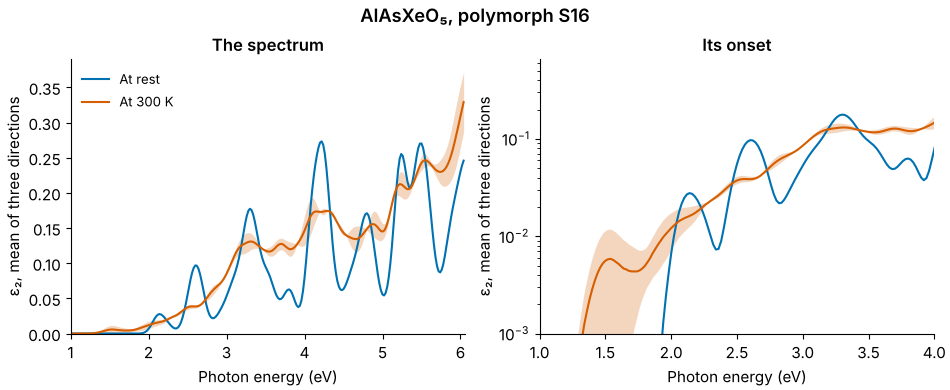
The imaginary part of the permittivity in a supercell of 64 atoms of PET-MAD's structure, at rest and displaced as at 300 K, on a linear and a logarithmic scale. The shading spans the two pairs of arrangements. Both curves have the same Gaussian smearing of 0.1 eV.

### Limits

Both curves are for PET-MAD's version of the structure, and not DFT's. At rest its gap is 2.06 eV where DFT's structure has 2.33 eV, and DFT's root mean square force on it is 0.15 eV/Å. So its band edges and its spectrum at rest differ from the polymorph's own, which no bar covers.

The mesh's least gap at rest is 2.06 eV, against 2.06 eV at the wave vectors where the gap's shift is followed. A mesh this coarse can leave false peaks in either curve, and no finer one was tried.

The smallest areas can follow the smearing's tail and each arrangement's outermost levels, whose least gaps on the mesh are 1.87, 1.33, 1.70 and 1.68 eV. Those depend on the supercell's size, so these shifts aren't the gap's.

Electrons and holes don't interact, the gap is that of r²SCAN+rVV10, and spin–orbit coupling, thermal expansion and polar waves longer than the supercell are left out.

The bars are half the difference between two pairs of arrangements, and at least one in the last digit. They cover sampling alone, and two pairs can agree by chance.

The arrangements are snapshots of classical dynamics in PET-MAD, with no zero-point motion. The farthest that an atom lies from its site in each is 2.79, 2.46, 3.94 and 2.89 Å.

### Wall time and hardware

VASP, r²SCAN+rVV10 with spin, self-consistent density and optical spectrum of a supercell of 64 atoms: 63 min of wall time in one run, on 60 virtual x86-64 CPUs of shared hosts, with one rank on each or on every other one
VASP, r²SCAN+rVV10 with spin, self-consistent density and optical spectrum of a supercell of 64 atoms: a median of 58.5 min of wall time each (33 to 91 over 4 runs, to the nearest minute), on 16 virtual x86-64 CPUs of shared hosts
